# The melt: density, structure, diffusion and viscosity: Sr2HSN, polymorph S4

The nominal charges in Sr2HSN are Sr +2, H +1, S -2 and N -3.

Classical molecular dynamics of the melt in a learned interatomic potential, with diffusion from mean squared displacements and viscosity from the Green–Kubo relation. A melt has no memory of a polymorph, so this holds for the composition. The box holds 240 atoms for 41 ps, so the melt cannot part into two liquids or lose a gas as a real one might, and diffusion in so small a box is somewhat too slow. The nuclei are classical, and the potential has no explicit electrons.

A box of 240 atoms was melted at 3256 K and drawn out into a cube. Copies were run at 1.05, 1.2 and 1.35 times 2600 K, from which a slab of polymorph S4 showed signs of melting beside its melt in the runs on the crystal. The melting point may lie well below that. Each settled for 6 ps and was measured for 10 ps at zero pressure, and then ran for 25 ps at its mean volume with a weak thermostat. The time step was 0.8 fs.

A run is left out if it swelled to over 2.5 times the volume of the crystal at rest, as when something boils off, or if its volume drifted steadily by over 6% from the first three tenths of the measured stretch to the last three. So is any run hotter than one that swelled.

| T (K) | Volume over the crystal's | Drift (%) | Kept |
| --- | --- | --- | --- |
| 2730 | 1.44 ± 0.02 | -1.5 | yes |
| 3120 | 1.56 ± 0.04 | 1.0 | yes |
| 3510 | 1.73 ± 0.05 | -4.4 | yes |

At 3510 K the volume still changed by over 3%, so the values there are rough.

## Density and heat capacity

The enthalpy is measured from the crystal at rest, whose volume is 19.08 Å³ per atom. Errors are from five blocks, and are doubled, since a melt's blocks are correlated. The density is 1.66054 × 44.463/V, where 44.463 is the mean atomic mass.

| T set (K) | T found (K) | Enthalpy (meV/atom) | V (Å³/atom) | Density (g/cm³) |
| --- | --- | --- | --- | --- |
| 2730 | 2688 | 1062.3 ± 12.4 | 27.42 ± 0.34 | 2.693 ± 0.033 |
| 3120 | 3174 | 1234.7 ± 27.1 | 29.83 ± 0.70 | 2.475 ± 0.058 |
| 3510 | 3513 | 1386.3 ± 10.9 | 32.93 ± 0.87 | 2.242 ± 0.059 |

A melt that is still settling, or boiling, shows a drift. These are successive tenths of each measured stretch, as the enthalpy and V.

| Tenth | 2730 K | 3120 K | 3510 K |
| --- | --- | --- | --- |
| 1 | 1057.2, 27.45 | 1184.2, 30.51 | 1398.2, 33.04 |
| 2 | 1046.5, 27.82 | 1184.1, 30.67 | 1373.9, 33.79 |
| 3 | 1047.8, 27.01 | 1198.1, 29.21 | 1406.6, 34.33 |
| 4 | 1064.0, 27.69 | 1260.9, 28.91 | 1401.6, 34.42 |
| 5 | 1073.8, 27.84 | 1263.3, 28.74 | 1399.7, 32.98 |
| 6 | 1095.9, 27.85 | 1242.4, 29.64 | 1381.9, 32.08 |
| 7 | 1063.9, 27.45 | 1240.2, 29.34 | 1368.6, 32.02 |
| 8 | 1069.1, 27.38 | 1256.7, 29.84 | 1378.0, 32.87 |
| 9 | 1052.8, 26.84 | 1286.2, 30.93 | 1379.4, 31.73 |
| 10 | 1051.9, 26.83 | 1231.1, 30.50 | 1374.7, 32.07 |

A straight line's slope is Σ (T − T̄) y / Σ (T − T̄)², with the temperatures found, and its error is from the points' errors or their scatter, whichever is larger. With y = ln V the expansion is 75.24/343914 = 219 ± 34 × 10⁻⁶/K, and with y the enthalpy the heat capacity is 134151/343914 = 0.3901 meV/K per atom, or 4.53 ± 0.30 k.

## Structure

g(r) is the density of one element's atoms at a distance r from another's, over their mean density. It was gathered in steps of 0.05 Å, and is printed in steps of 0.1 Å from the first that isn't empty.

At 2730 K:

| r (Å) | H–H | H–N | H–S | H–Sr | N–N | N–S | N–Sr | S–S | S–Sr | Sr–Sr |
| --- | --- | --- | --- | --- | --- | --- | --- | --- | --- | --- |
| 0.65 | 0.16 | 0 | 0 | 0 | 0 | 0 | 0 | 0 | 0 | 0 |
| 0.75 | 0.48 | 0 | 0 | 0 | 0 | 0 | 0 | 0 | 0 | 0 |
| 0.85 | 0.21 | 1.80 | 0 | 0 | 0 | 0 | 0 | 0 | 0 | 0 |
| 0.95 | 0 | 19.55 | 0 | 0 | 0.08 | 0 | 0 | 0 | 0 | 0 |
| 1.05 | 0 | 33.31 | 0 | 0 | 6.27 | 0 | 0 | 0 | 0 | 0 |
| 1.15 | 0.06 | 16.21 | 0 | 0 | 9.33 | 0 | 0 | 0 | 0 | 0 |
| 1.25 | 0.37 | 3.64 | 0.02 | 0 | 3.55 | 0 | 0 | 0 | 0 | 0 |
| 1.35 | 0.67 | 0.86 | 0.04 | 0 | 0.81 | 0 | 0 | 0 | 0 | 0 |
| 1.45 | 1.23 | 0.10 | 0.05 | 0 | 0.25 | 0 | 0 | 0 | 0 | 0 |
| 1.55 | 1.89 | 0.02 | 0 | 0 | 0 | 0 | 0 | 0 | 0 | 0 |
| 1.65 | 1.57 | 0.05 | 0.01 | 0 | 0 | 0 | 0 | 0 | 0 | 0 |
| 1.75 | 1.16 | 0.04 | 0.02 | 0.02 | 0 | 0.04 | 0.01 | 0 | 0 | 0 |
| 1.85 | 0.70 | 0.14 | 0.03 | 0.09 | 0.02 | 0.04 | 0 | 0 | 0 | 0 |
| 1.95 | 0.55 | 0.10 | 0.05 | 0.32 | 0 | 0.02 | 0.02 | 0 | 0 | 0 |
| 2.05 | 0.39 | 0.16 | 0.10 | 0.78 | 0.02 | 0 | 0.20 | 0 | 0 | 0 |
| 2.15 | 0.41 | 0.19 | 0.15 | 1.23 | 0.03 | 0.01 | 0.88 | 0 | 0 | 0 |
| 2.25 | 0.48 | 0.25 | 0.20 | 1.60 | 0.03 | 0 | 1.86 | 0 | 0 | 0 |
| 2.35 | 0.40 | 0.20 | 0.23 | 2.04 | 0.14 | 0 | 2.85 | 0 | 0.06 | 0 |
| 2.45 | 0.53 | 0.36 | 0.31 | 2.09 | 0.05 | 0.01 | 3.21 | 0 | 0.45 | 0 |
| 2.55 | 0.51 | 0.43 | 0.37 | 2.15 | 0.13 | 0.03 | 3.28 | 0 | 1.25 | 0 |
| 2.65 | 0.65 | 0.49 | 0.35 | 2.12 | 0.21 | 0.04 | 2.71 | 0 | 2.24 | 0 |
| 2.75 | 0.58 | 0.60 | 0.57 | 1.95 | 0.29 | 0.09 | 2.36 | 0.02 | 2.99 | 0 |
| 2.85 | 0.58 | 0.66 | 0.52 | 1.92 | 0.44 | 0.15 | 1.97 | 0 | 3.48 | 0.03 |
| 2.95 | 0.73 | 0.70 | 0.65 | 1.76 | 0.41 | 0.21 | 1.62 | 0.04 | 3.34 | 0.09 |
| 3.05 | 0.85 | 0.81 | 0.72 | 1.65 | 0.66 | 0.30 | 1.23 | 0.05 | 3.00 | 0.15 |
| 3.15 | 0.92 | 0.80 | 0.75 | 1.56 | 0.73 | 0.45 | 1.06 | 0.16 | 2.60 | 0.29 |
| 3.25 | 0.74 | 0.99 | 0.92 | 1.45 | 0.87 | 0.59 | 0.94 | 0.19 | 1.96 | 0.48 |
| 3.35 | 0.95 | 0.88 | 0.84 | 1.26 | 1.18 | 0.76 | 0.77 | 0.25 | 1.67 | 0.66 |
| 3.45 | 0.84 | 1.00 | 1.04 | 1.14 | 1.21 | 0.94 | 0.82 | 0.37 | 1.27 | 0.84 |
| 3.55 | 0.97 | 1.08 | 1.13 | 1.03 | 1.18 | 1.17 | 0.71 | 0.55 | 1.08 | 1.14 |
| 3.65 | 1.00 | 1.12 | 1.07 | 0.93 | 1.50 | 1.23 | 0.66 | 0.72 | 0.88 | 1.29 |
| 3.75 | 0.98 | 1.20 | 1.16 | 0.78 | 1.46 | 1.36 | 0.64 | 1.10 | 0.80 | 1.54 |
| 3.85 | 0.98 | 1.14 | 1.15 | 0.74 | 1.43 | 1.49 | 0.58 | 1.08 | 0.73 | 1.69 |
| 3.95 | 1.12 | 1.28 | 1.20 | 0.64 | 1.46 | 1.63 | 0.59 | 1.43 | 0.64 | 1.67 |
| 4.05 | 1.04 | 1.21 | 1.29 | 0.64 | 1.49 | 1.67 | 0.56 | 1.51 | 0.56 | 1.74 |
| 4.15 | 1.04 | 1.14 | 1.24 | 0.62 | 1.46 | 1.57 | 0.61 | 1.51 | 0.52 | 1.66 |
| 4.25 | 1.29 | 1.17 | 1.28 | 0.60 | 1.21 | 1.54 | 0.57 | 1.57 | 0.49 | 1.65 |
| 4.35 | 0.99 | 1.26 | 1.36 | 0.65 | 1.29 | 1.45 | 0.54 | 1.67 | 0.51 | 1.59 |
| 4.45 | 1.12 | 1.22 | 1.29 | 0.61 | 1.11 | 1.43 | 0.61 | 1.61 | 0.52 | 1.46 |
| 4.55 | 1.16 | 1.30 | 1.27 | 0.70 | 1.20 | 1.42 | 0.62 | 1.43 | 0.50 | 1.44 |
| 4.65 | 1.06 | 1.14 | 1.30 | 0.69 | 1.24 | 1.31 | 0.66 | 1.55 | 0.50 | 1.28 |
| 4.75 | 1.11 | 1.13 | 1.26 | 0.73 | 1.02 | 1.30 | 0.76 | 1.33 | 0.52 | 1.30 |
| 4.85 | 1.14 | 1.08 | 1.25 | 0.76 | 0.98 | 1.17 | 0.75 | 1.44 | 0.56 | 1.16 |
| 4.95 | 1.05 | 1.03 | 1.26 | 0.78 | 1.01 | 1.16 | 0.84 | 1.33 | 0.68 | 1.13 |
| 5.05 | 1.13 | 0.99 | 1.20 | 0.84 | 0.99 | 1.08 | 0.88 | 1.23 | 0.66 | 1.00 |
| 5.15 | 1.00 | 1.00 | 1.14 | 0.85 | 0.98 | 1.09 | 0.92 | 1.07 | 0.72 | 1.04 |
| 5.25 | 1.07 | 0.91 | 1.21 | 0.92 | 0.86 | 1.04 | 0.97 | 1.13 | 0.79 | 0.96 |
| 5.35 | 0.91 | 0.92 | 1.14 | 0.93 | 0.93 | 1.03 | 1.02 | 1.11 | 0.85 | 0.92 |
| 5.45 | 0.98 | 0.92 | 0.98 | 0.99 | 0.86 | 0.99 | 1.05 | 1.07 | 0.91 | 0.92 |
| 5.55 | 0.97 | 0.96 | 0.98 | 1.07 | 0.87 | 0.95 | 1.10 | 1.02 | 1.01 | 0.90 |
| 5.65 | 0.90 | 0.86 | 1.01 | 1.08 | 0.89 | 0.91 | 1.18 | 1.05 | 1.05 | 0.88 |
| 5.75 | 0.94 | 0.83 | 0.94 | 1.11 | 0.81 | 0.86 | 1.20 | 0.95 | 1.09 | 0.87 |
| 5.85 | 0.89 | 0.86 | 0.95 | 1.12 | 0.74 | 0.90 | 1.22 | 0.95 | 1.19 | 0.83 |
| 5.95 | 0.87 | 0.91 | 0.86 | 1.19 | 0.83 | 0.86 | 1.26 | 0.96 | 1.19 | 0.83 |

At 3120 K:

| r (Å) | H–H | H–N | H–S | H–Sr | N–N | N–S | N–Sr | S–S | S–Sr | Sr–Sr |
| --- | --- | --- | --- | --- | --- | --- | --- | --- | --- | --- |
| 0.85 | 0 | 2.81 | 0 | 0 | 0 | 0 | 0 | 0 | 0 | 0 |
| 0.95 | 0 | 22.40 | 0 | 0 | 0.08 | 0 | 0 | 0 | 0 | 0 |
| 1.05 | 0.22 | 35.59 | 0 | 0 | 6.93 | 0 | 0 | 0 | 0 | 0 |
| 1.15 | 0.58 | 19.01 | 0 | 0 | 13.02 | 0 | 0 | 0 | 0 | 0 |
| 1.25 | 0.66 | 5.24 | 0.05 | 0 | 2.75 | 0 | 0 | 0 | 0 | 0 |
| 1.35 | 1.39 | 0.84 | 0.07 | 0 | 0.74 | 0 | 0 | 0 | 0 | 0 |
| 1.45 | 2.00 | 0.13 | 0.09 | 0 | 0.15 | 0 | 0 | 0 | 0 | 0 |
| 1.55 | 1.94 | 0.05 | 0.05 | 0 | 0 | 0.02 | 0 | 0 | 0 | 0 |
| 1.65 | 2.39 | 0.04 | 0.01 | 0.01 | 0 | 0 | 0 | 0 | 0 | 0 |
| 1.75 | 1.77 | 0.04 | 0 | 0.04 | 0 | 0 | 0 | 0 | 0 | 0 |
| 1.85 | 1.41 | 0.14 | 0.02 | 0.23 | 0 | 0.03 | 0 | 0 | 0 | 0 |
| 1.95 | 0.79 | 0.17 | 0.03 | 0.43 | 0.02 | 0.02 | 0.06 | 0 | 0 | 0 |
| 2.05 | 0.53 | 0.17 | 0.16 | 0.76 | 0.02 | 0 | 0.26 | 0 | 0 | 0 |
| 2.15 | 0.32 | 0.22 | 0.10 | 1.16 | 0.03 | 0 | 1.07 | 0 | 0 | 0 |
| 2.25 | 0.46 | 0.28 | 0.22 | 1.61 | 0.02 | 0.01 | 1.91 | 0 | 0.02 | 0 |
| 2.35 | 0.61 | 0.37 | 0.19 | 1.90 | 0.07 | 0.01 | 2.76 | 0 | 0.17 | 0 |
| 2.45 | 0.59 | 0.40 | 0.31 | 2.08 | 0.09 | 0.03 | 3.02 | 0 | 0.61 | 0 |
| 2.55 | 0.66 | 0.51 | 0.39 | 2.00 | 0.12 | 0.07 | 2.99 | 0 | 1.48 | 0 |
| 2.65 | 0.72 | 0.56 | 0.44 | 2.11 | 0.29 | 0.09 | 2.60 | 0.02 | 2.55 | 0 |
| 2.75 | 0.78 | 0.60 | 0.44 | 1.89 | 0.34 | 0.12 | 2.13 | 0.01 | 3.22 | 0.02 |
| 2.85 | 0.69 | 0.61 | 0.50 | 1.82 | 0.49 | 0.14 | 1.81 | 0.01 | 3.46 | 0.03 |
| 2.95 | 0.59 | 0.74 | 0.65 | 1.83 | 0.41 | 0.27 | 1.53 | 0.03 | 3.37 | 0.09 |
| 3.05 | 0.90 | 0.70 | 0.68 | 1.67 | 0.78 | 0.42 | 1.25 | 0.09 | 2.75 | 0.19 |
| 3.15 | 0.70 | 0.86 | 0.77 | 1.59 | 0.68 | 0.45 | 1.13 | 0.21 | 2.41 | 0.28 |
| 3.25 | 1.00 | 0.82 | 0.76 | 1.55 | 0.85 | 0.60 | 0.94 | 0.25 | 2.00 | 0.50 |
| 3.35 | 0.79 | 0.98 | 0.94 | 1.39 | 1.17 | 0.83 | 0.88 | 0.40 | 1.61 | 0.62 |
| 3.45 | 0.93 | 1.04 | 0.95 | 1.23 | 1.15 | 0.94 | 0.82 | 0.53 | 1.27 | 0.87 |
| 3.55 | 0.78 | 1.05 | 0.91 | 1.05 | 1.42 | 1.10 | 0.78 | 0.60 | 1.02 | 1.08 |
| 3.65 | 1.07 | 1.09 | 1.00 | 0.92 | 1.33 | 1.11 | 0.72 | 0.85 | 0.93 | 1.20 |
| 3.75 | 0.99 | 1.06 | 0.99 | 0.81 | 1.29 | 1.23 | 0.72 | 1.08 | 0.80 | 1.42 |
| 3.85 | 0.93 | 1.19 | 1.06 | 0.82 | 1.36 | 1.48 | 0.66 | 1.16 | 0.75 | 1.54 |
| 3.95 | 0.99 | 1.15 | 1.12 | 0.74 | 1.35 | 1.25 | 0.66 | 1.38 | 0.64 | 1.59 |
| 4.05 | 0.99 | 1.14 | 1.18 | 0.68 | 1.44 | 1.48 | 0.64 | 1.39 | 0.53 | 1.63 |
| 4.15 | 0.99 | 1.10 | 1.19 | 0.67 | 1.33 | 1.48 | 0.63 | 1.48 | 0.59 | 1.61 |
| 4.25 | 1.05 | 1.19 | 1.23 | 0.66 | 1.40 | 1.50 | 0.62 | 1.51 | 0.55 | 1.56 |
| 4.35 | 1.00 | 1.17 | 1.22 | 0.70 | 1.34 | 1.30 | 0.64 | 1.39 | 0.55 | 1.49 |
| 4.45 | 1.18 | 1.23 | 1.28 | 0.68 | 1.17 | 1.37 | 0.66 | 1.44 | 0.53 | 1.50 |
| 4.55 | 1.11 | 1.18 | 1.25 | 0.73 | 1.16 | 1.37 | 0.68 | 1.69 | 0.55 | 1.47 |
| 4.65 | 1.13 | 1.15 | 1.28 | 0.72 | 1.16 | 1.33 | 0.74 | 1.49 | 0.59 | 1.38 |
| 4.75 | 1.13 | 1.24 | 1.32 | 0.76 | 1.07 | 1.27 | 0.73 | 1.54 | 0.58 | 1.29 |
| 4.85 | 1.11 | 1.16 | 1.18 | 0.78 | 1.13 | 1.20 | 0.81 | 1.50 | 0.58 | 1.28 |
| 4.95 | 1.03 | 1.09 | 1.13 | 0.81 | 1.10 | 1.10 | 0.82 | 1.28 | 0.66 | 1.17 |
| 5.05 | 1.18 | 1.04 | 1.17 | 0.83 | 1.10 | 1.11 | 0.85 | 1.21 | 0.67 | 1.13 |
| 5.15 | 1.00 | 1.09 | 1.22 | 0.90 | 0.98 | 1.12 | 0.92 | 1.23 | 0.70 | 1.05 |
| 5.25 | 1.06 | 0.99 | 1.11 | 0.87 | 0.99 | 1.03 | 0.97 | 1.23 | 0.72 | 0.98 |
| 5.35 | 1.03 | 1.01 | 1.06 | 0.94 | 0.95 | 1.05 | 1.02 | 1.16 | 0.86 | 1.02 |
| 5.45 | 1.05 | 0.97 | 1.02 | 0.99 | 0.93 | 1.00 | 1.06 | 1.08 | 0.87 | 0.95 |
| 5.55 | 0.95 | 0.94 | 1.01 | 0.99 | 0.87 | 0.94 | 1.10 | 1.14 | 0.94 | 0.94 |
| 5.65 | 1.05 | 0.96 | 1.00 | 1.08 | 0.90 | 0.93 | 1.17 | 0.98 | 0.98 | 0.86 |
| 5.75 | 0.94 | 0.93 | 1.00 | 1.06 | 0.84 | 0.88 | 1.13 | 1.03 | 1.06 | 0.88 |
| 5.85 | 0.91 | 0.95 | 0.95 | 1.13 | 0.80 | 0.90 | 1.19 | 0.97 | 1.08 | 0.86 |
| 5.95 | 0.96 | 0.89 | 0.96 | 1.15 | 0.84 | 0.84 | 1.24 | 0.93 | 1.13 | 0.83 |

At 3510 K:

| r (Å) | H–H | H–N | H–S | H–Sr | N–N | N–S | N–Sr | S–S | S–Sr | Sr–Sr |
| --- | --- | --- | --- | --- | --- | --- | --- | --- | --- | --- |
| 0.55 | 0.26 | 0 | 0 | 0 | 0 | 0 | 0 | 0 | 0 | 0 |
| 0.65 | 2.38 | 0 | 0 | 0 | 0 | 0 | 0 | 0 | 0 | 0 |
| 0.75 | 2.62 | 0 | 0 | 0 | 0 | 0 | 0 | 0 | 0 | 0 |
| 0.85 | 2.06 | 2.35 | 0 | 0 | 0 | 0 | 0 | 0 | 0 | 0 |
| 0.95 | 0.70 | 20.49 | 0 | 0 | 0.18 | 0 | 0 | 0 | 0 | 0 |
| 1.05 | 0.15 | 27.38 | 0 | 0 | 13.47 | 0 | 0 | 0 | 0 | 0 |
| 1.15 | 0.33 | 16.69 | 0.07 | 0 | 16.79 | 0 | 0 | 0 | 0 | 0 |
| 1.25 | 0.33 | 5.34 | 0.30 | 0 | 4.84 | 0 | 0 | 0 | 0 | 0 |
| 1.35 | 1.24 | 1.38 | 0.36 | 0 | 0.73 | 0 | 0 | 0 | 0 | 0 |
| 1.45 | 1.52 | 0.33 | 0.34 | 0 | 0.09 | 0 | 0 | 0 | 0 | 0 |
| 1.55 | 2.41 | 0.15 | 0.13 | 0.01 | 0 | 0.02 | 0 | 0 | 0 | 0 |
| 1.65 | 1.88 | 0.10 | 0.05 | 0.01 | 0 | 0.02 | 0 | 0 | 0 | 0 |
| 1.75 | 1.56 | 0.08 | 0.03 | 0.06 | 0.03 | 0.06 | 0 | 0 | 0 | 0 |
| 1.85 | 1.24 | 0.06 | 0.03 | 0.23 | 0 | 0.06 | 0.01 | 0 | 0 | 0 |
| 1.95 | 0.84 | 0.16 | 0.12 | 0.51 | 0 | 0.02 | 0.07 | 0 | 0 | 0 |
| 2.05 | 0.74 | 0.18 | 0.05 | 0.94 | 0 | 0.04 | 0.42 | 0 | 0 | 0 |
| 2.15 | 0.54 | 0.20 | 0.07 | 1.39 | 0.04 | 0.02 | 1.36 | 0 | 0 | 0 |
| 2.25 | 0.58 | 0.28 | 0.20 | 1.69 | 0.12 | 0.01 | 2.09 | 0 | 0.05 | 0 |
| 2.35 | 0.54 | 0.33 | 0.22 | 1.92 | 0.08 | 0.02 | 2.68 | 0 | 0.26 | 0 |
| 2.45 | 0.48 | 0.45 | 0.33 | 2.16 | 0.23 | 0.03 | 2.76 | 0 | 0.90 | 0 |
| 2.55 | 0.60 | 0.55 | 0.35 | 2.20 | 0.15 | 0.10 | 2.84 | 0 | 1.65 | 0 |
| 2.65 | 0.64 | 0.58 | 0.46 | 1.89 | 0.22 | 0.12 | 2.29 | 0.02 | 2.67 | 0.01 |
| 2.75 | 0.77 | 0.51 | 0.50 | 1.99 | 0.32 | 0.20 | 2.05 | 0.06 | 3.23 | 0.03 |
| 2.85 | 0.78 | 0.70 | 0.52 | 1.89 | 0.40 | 0.21 | 1.71 | 0.05 | 3.35 | 0.07 |
| 2.95 | 0.71 | 0.79 | 0.60 | 1.74 | 0.58 | 0.31 | 1.40 | 0.09 | 3.33 | 0.08 |
| 3.05 | 0.93 | 0.80 | 0.70 | 1.61 | 0.73 | 0.37 | 1.12 | 0.12 | 2.90 | 0.20 |
| 3.15 | 0.93 | 0.82 | 0.77 | 1.47 | 0.77 | 0.52 | 1.01 | 0.28 | 2.33 | 0.32 |
| 3.25 | 1.02 | 0.82 | 0.82 | 1.33 | 1.00 | 0.63 | 0.93 | 0.25 | 2.08 | 0.53 |
| 3.35 | 0.94 | 1.02 | 0.83 | 1.23 | 1.11 | 0.79 | 0.89 | 0.41 | 1.62 | 0.68 |
| 3.45 | 0.98 | 0.86 | 0.98 | 1.18 | 1.00 | 0.97 | 0.75 | 0.57 | 1.39 | 0.83 |
| 3.55 | 1.00 | 1.08 | 1.03 | 1.02 | 1.10 | 0.96 | 0.81 | 0.65 | 1.09 | 1.04 |
| 3.65 | 0.98 | 1.06 | 0.94 | 0.92 | 0.98 | 1.17 | 0.71 | 0.89 | 0.97 | 1.26 |
| 3.75 | 1.07 | 1.11 | 1.13 | 0.85 | 1.19 | 1.16 | 0.70 | 1.00 | 0.84 | 1.41 |
| 3.85 | 1.06 | 1.12 | 1.25 | 0.84 | 1.22 | 1.35 | 0.65 | 1.03 | 0.78 | 1.51 |
| 3.95 | 0.99 | 1.09 | 1.07 | 0.74 | 1.34 | 1.35 | 0.66 | 1.19 | 0.76 | 1.51 |
| 4.05 | 1.04 | 1.16 | 1.16 | 0.69 | 1.30 | 1.50 | 0.62 | 1.34 | 0.61 | 1.52 |
| 4.15 | 1.08 | 1.16 | 1.11 | 0.75 | 1.17 | 1.43 | 0.70 | 1.46 | 0.57 | 1.60 |
| 4.25 | 1.07 | 1.10 | 1.28 | 0.74 | 1.16 | 1.41 | 0.70 | 1.37 | 0.62 | 1.64 |
| 4.35 | 1.08 | 1.08 | 1.34 | 0.77 | 1.31 | 1.39 | 0.68 | 1.38 | 0.56 | 1.53 |
| 4.45 | 1.02 | 1.20 | 1.28 | 0.78 | 1.24 | 1.35 | 0.67 | 1.48 | 0.58 | 1.49 |
| 4.55 | 1.04 | 1.12 | 1.30 | 0.72 | 1.17 | 1.33 | 0.75 | 1.43 | 0.54 | 1.45 |
| 4.65 | 1.09 | 1.06 | 1.31 | 0.74 | 1.10 | 1.22 | 0.77 | 1.40 | 0.58 | 1.41 |
| 4.75 | 1.03 | 1.05 | 1.22 | 0.75 | 1.00 | 1.29 | 0.77 | 1.34 | 0.60 | 1.31 |
| 4.85 | 1.10 | 1.07 | 1.24 | 0.82 | 1.10 | 1.17 | 0.77 | 1.45 | 0.66 | 1.24 |
| 4.95 | 0.98 | 1.05 | 1.28 | 0.79 | 1.11 | 1.18 | 0.82 | 1.36 | 0.68 | 1.18 |
| 5.05 | 1.10 | 1.00 | 1.24 | 0.82 | 0.94 | 1.11 | 0.84 | 1.20 | 0.70 | 1.08 |
| 5.15 | 1.11 | 1.05 | 1.21 | 0.88 | 0.92 | 1.09 | 0.94 | 1.23 | 0.75 | 1.10 |
| 5.25 | 1.02 | 0.99 | 1.13 | 0.91 | 0.96 | 1.03 | 0.92 | 1.22 | 0.78 | 1.09 |
| 5.35 | 1.02 | 0.94 | 1.10 | 0.94 | 1.03 | 1.08 | 0.98 | 1.24 | 0.84 | 1.00 |
| 5.45 | 0.97 | 0.96 | 1.08 | 0.96 | 0.95 | 1.02 | 1.04 | 1.07 | 0.88 | 0.96 |
| 5.55 | 0.87 | 0.89 | 1.04 | 1.01 | 0.92 | 1.01 | 1.06 | 1.23 | 0.92 | 0.93 |
| 5.65 | 0.95 | 0.92 | 0.99 | 1.01 | 0.93 | 0.94 | 1.09 | 1.11 | 1.01 | 0.89 |
| 5.75 | 1.00 | 0.86 | 1.04 | 1.08 | 0.89 | 0.91 | 1.08 | 1.12 | 1.05 | 0.91 |
| 5.85 | 0.92 | 0.95 | 0.94 | 1.11 | 0.79 | 0.90 | 1.14 | 0.95 | 1.09 | 0.89 |
| 5.95 | 0.89 | 0.95 | 0.96 | 1.12 | 0.87 | 0.87 | 1.14 | 0.97 | 1.11 | 0.88 |

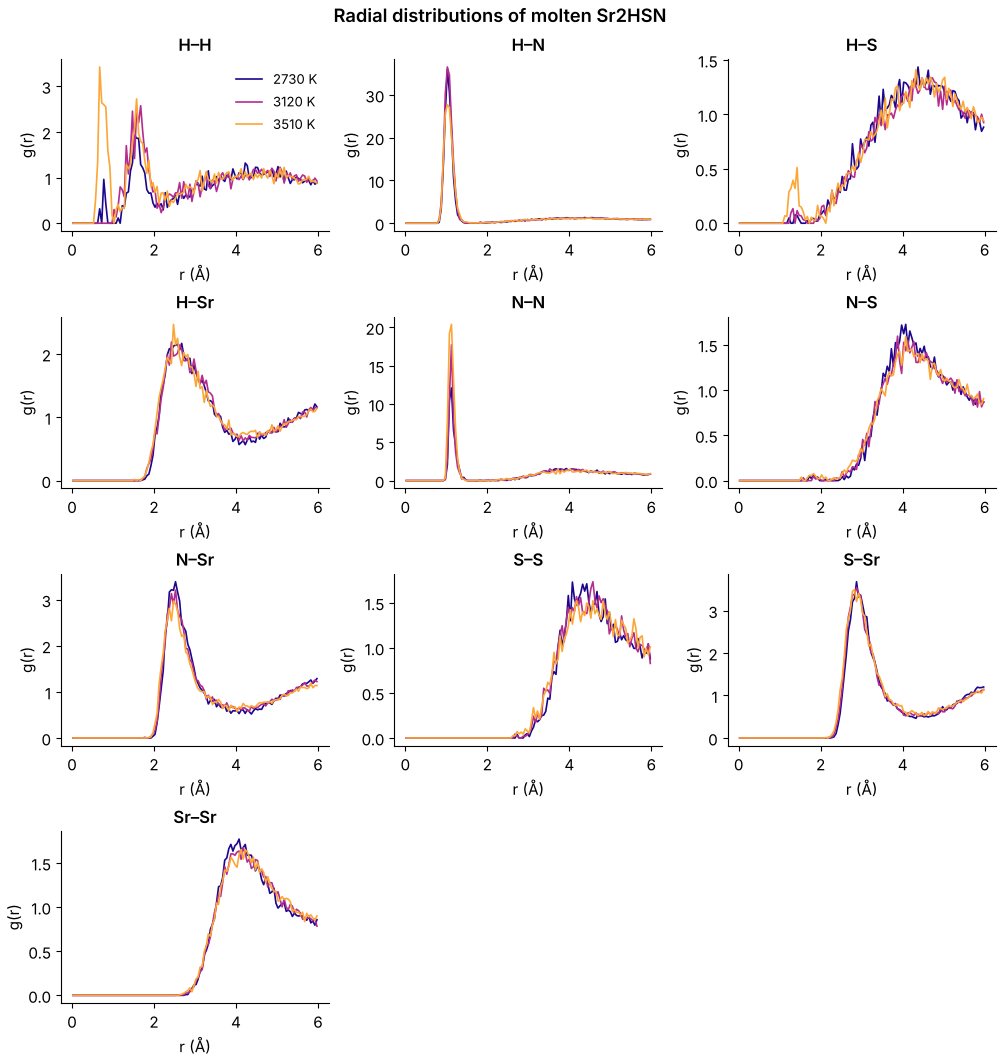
The radial distribution of each pair of elements in molten Sr2HSN, at 2730, 3120 and 3510 K.

The number of neighbours is the integral of 4πr²ρ g(r) out to the minimum after the first peak, on the finer steps. A peak under 0.8 doesn't count, and a pair is left out unless g(r), smoothed, then falls to under 1 and under 0.6 of the peak within the range gathered.

| T (K) | Pair | Peak (Å) | Height | Minimum (Å) | Of the second round the first | Of the first round the second |
| --- | --- | --- | --- | --- | --- | --- |
| 2730 | H–H | 1.53 | 1.9 | 2.15 | 0.22 | 0.22 |
| 3120 | H–H | 1.68 | 2.6 | 2.20 | 0.31 | 0.31 |
| 3510 | H–H | 0.68 | 3.4 | 1.10 | 0.04 | 0.04 |
| 2730 | H–N | 1.03 | 36.0 | 1.60 | 0.77 | 0.77 |
| 3120 | H–N | 1.03 | 36.5 | 1.60 | 0.82 | 0.82 |
| 3510 | H–N | 1.03 | 27.7 | 1.80 | 0.65 | 0.65 |
| 2730 | H–Sr | 2.68 | 2.2 | 4.20 | 4.94 | 2.47 |
| 3120 | H–Sr | 2.62 | 2.1 | 4.20 | 4.66 | 2.33 |
| 3510 | H–Sr | 2.48 | 2.5 | 4.05 | 3.92 | 1.96 |
| 2730 | N–N | 1.12 | 12.1 | 1.65 | 0.25 | 0.25 |
| 3120 | N–N | 1.12 | 17.7 | 1.65 | 0.26 | 0.26 |
| 3510 | N–N | 1.12 | 20.4 | 1.60 | 0.35 | 0.35 |
| 2730 | N–S | 4.08 | 1.7 | 5.80 | 5.94 | 5.94 |
| 3120 | N–S | 4.12 | 1.6 | 5.85 | 5.44 | 5.44 |
| 2730 | N–Sr | 2.53 | 3.4 | 4.35 | 4.91 | 2.46 |
| 3120 | N–Sr | 2.53 | 3.2 | 4.30 | 4.48 | 2.24 |
| 3510 | N–Sr | 2.48 | 3.0 | 4.05 | 3.51 | 1.75 |
| 2730 | S–Sr | 2.88 | 3.7 | 4.30 | 5.49 | 2.75 |
| 3120 | S–Sr | 2.88 | 3.5 | 4.45 | 5.39 | 2.69 |
| 3510 | S–Sr | 2.83 | 3.5 | 4.50 | 5.18 | 2.59 |

The same integral, out to about a covalent bond's length, shows bonds between elements that were given negative nominal charges, which those charges don't allow for. The crystal's are counted for as many atoms. All runs began from one melt, so any beyond the crystal's may have formed while that was made.

| T (K) | Pair | Within (Å) | Bonds in the box |
| --- | --- | --- | --- |
| crystal at rest | N–N | 1.60 | 0.0 |
| 2730 | N–N | 1.60 | 5.9 |
| 3120 | N–N | 1.60 | 6.2 |
| 3510 | N–N | 1.60 | 8.5 |

## Diffusion

The mean squared displacement of H, in Å²:

| Time (ps) | 2730 K | 3120 K | 3510 K |
| --- | --- | --- | --- |
| 0.1 | 3.08 | 3.94 | 6.05 |
| 0.2 | 4.93 | 6.58 | 10.70 |
| 0.3 | 6.45 | 8.91 | 15.00 |
| 0.5 | 9.34 | 13.31 | 23.48 |
| 0.7 | 12.05 | 17.45 | 31.96 |
| 1.1 | 17.46 | 25.71 | 48.77 |
| 1.7 | 25.68 | 38.11 | 73.94 |
| 2.5 | 36.90 | 55.00 | 106.41 |
| 3.8 | 55.59 | 83.47 | 158.35 |
| 5.0 | 72.91 | 110.79 | 203.53 |
| 6.2 | 92.21 | 139.78 | 252.52 |
| 7.5 | 113.07 | 169.43 | 304.86 |
| 8.8 | 135.02 | 203.22 | 357.30 |
| 10.0 | 158.87 | 234.35 | 404.33 |

The mean squared displacement of N, in Å²:

| Time (ps) | 2730 K | 3120 K | 3510 K |
| --- | --- | --- | --- |
| 0.1 | 1.39 | 1.84 | 2.31 |
| 0.2 | 2.61 | 3.74 | 5.08 |
| 0.3 | 3.75 | 5.58 | 7.98 |
| 0.5 | 5.84 | 8.98 | 13.65 |
| 0.7 | 7.79 | 12.11 | 19.20 |
| 1.1 | 11.71 | 18.66 | 30.19 |
| 1.7 | 17.54 | 28.13 | 46.36 |
| 2.5 | 24.86 | 41.09 | 67.40 |
| 3.8 | 37.16 | 61.29 | 100.00 |
| 5.0 | 48.14 | 79.34 | 128.59 |
| 6.2 | 60.80 | 98.96 | 156.75 |
| 7.5 | 74.63 | 121.72 | 187.98 |
| 8.8 | 90.22 | 145.02 | 219.26 |
| 10.0 | 105.35 | 163.47 | 251.19 |

The mean squared displacement of S, in Å²:

| Time (ps) | 2730 K | 3120 K | 3510 K |
| --- | --- | --- | --- |
| 0.1 | 0.98 | 1.21 | 1.44 |
| 0.2 | 1.77 | 2.37 | 2.99 |
| 0.3 | 2.49 | 3.48 | 4.51 |
| 0.5 | 3.86 | 5.64 | 7.58 |
| 0.7 | 5.18 | 7.78 | 10.67 |
| 1.1 | 7.81 | 12.01 | 16.89 |
| 1.7 | 11.69 | 18.36 | 26.28 |
| 2.5 | 16.81 | 26.99 | 38.31 |
| 3.8 | 25.19 | 40.94 | 58.04 |
| 5.0 | 32.55 | 52.94 | 76.75 |
| 6.2 | 39.55 | 65.71 | 95.87 |
| 7.5 | 47.41 | 79.78 | 116.66 |
| 8.8 | 55.72 | 94.61 | 135.49 |
| 10.0 | 64.46 | 104.78 | 151.40 |

The mean squared displacement of Sr, in Å²:

| Time (ps) | 2730 K | 3120 K | 3510 K |
| --- | --- | --- | --- |
| 0.1 | 0.55 | 0.65 | 0.76 |
| 0.2 | 1.36 | 1.72 | 2.10 |
| 0.3 | 2.05 | 2.73 | 3.44 |
| 0.5 | 3.27 | 4.67 | 6.13 |
| 0.7 | 4.45 | 6.57 | 8.89 |
| 1.1 | 6.73 | 10.37 | 14.56 |
| 1.7 | 10.11 | 16.15 | 23.04 |
| 2.5 | 14.51 | 23.77 | 34.21 |
| 3.8 | 21.51 | 36.16 | 52.61 |
| 5.0 | 28.55 | 47.17 | 70.00 |
| 6.2 | 35.87 | 57.79 | 88.62 |
| 7.5 | 43.91 | 68.04 | 108.48 |
| 8.8 | 52.57 | 80.16 | 128.50 |
| 10.0 | 61.27 | 89.58 | 147.20 |

D is a sixth of the slope between a tenth and four tenths of the run, with an error from resampling the atoms. The table has it in 10⁻⁵ cm²/s, which is a tenth of an Å²/ps.

| Element | 2730 K | 3120 K | 3510 K |
| --- | --- | --- | --- |
| H | 26.90 ± 3.94 | 39.82 ± 5.34 | 66.34 ± 7.94 |
| N | 17.82 ± 1.78 | 27.48 ± 2.23 | 40.44 ± 4.45 |
| S | 10.42 ± 0.80 | 17.51 ± 1.61 | 25.43 ± 2.73 |
| Sr | 10.37 ± 0.76 | 14.59 ± 0.95 | 25.20 ± 1.33 |

## Viscosity

The viscosity is V/kT times the integral of a shear stress's correlation with itself. Five independent shear stresses were followed, each in two halves of the run, and the error is the standard error of those ten. The table has the integral in mPa s against its upper limit.

| Limit (ps) | 2730 K | 3120 K | 3510 K |
| --- | --- | --- | --- |
| 0.2 | 1.02 ± 0.12 | 0.79 ± 0.08 | 0.55 ± 0.07 |
| 0.4 | 1.19 ± 0.13 | 0.92 ± 0.11 | 0.50 ± 0.08 |
| 0.6 | 1.14 ± 0.13 | 0.95 ± 0.13 | 0.42 ± 0.09 |
| 0.8 | 1.13 ± 0.17 | 0.99 ± 0.13 | 0.48 ± 0.08 |
| 1.0 | 1.20 ± 0.21 | 1.06 ± 0.15 | 0.57 ± 0.09 |
| 1.2 | 1.25 ± 0.25 | 1.10 ± 0.16 | 0.55 ± 0.11 |
| 1.4 | 1.29 ± 0.27 | 1.10 ± 0.19 | 0.51 ± 0.13 |
| 1.6 | 1.31 ± 0.29 | 1.15 ± 0.21 | 0.50 ± 0.15 |
| 1.8 | 1.21 ± 0.27 | 1.18 ± 0.24 | 0.49 ± 0.15 |
| 2.0 | 1.17 ± 0.25 | 1.23 ± 0.27 | 0.54 ± 0.15 |
| 2.2 | 1.16 ± 0.28 | 1.23 ± 0.29 | 0.50 ± 0.13 |
| 2.4 | 1.12 ± 0.32 | 1.19 ± 0.33 | 0.48 ± 0.12 |
| 2.6 | 1.04 ± 0.29 | 1.22 ± 0.35 | 0.47 ± 0.12 |
| 2.8 | 0.96 ± 0.32 | 1.35 ± 0.36 | 0.45 ± 0.11 |
| 3.0 | 0.89 ± 0.35 | 1.45 ± 0.37 | 0.50 ± 0.13 |
| 3.2 | 0.98 ± 0.32 | 1.52 ± 0.39 | 0.56 ± 0.13 |
| 3.4 | 1.05 ± 0.35 | 1.71 ± 0.40 | 0.50 ± 0.12 |
| 3.6 | 1.15 ± 0.36 | 1.79 ± 0.42 | 0.50 ± 0.14 |
| 3.8 | 1.14 ± 0.36 | 1.90 ± 0.43 | 0.57 ± 0.15 |
| 4.0 | 1.06 ± 0.35 | 2.03 ± 0.49 | 0.58 ± 0.14 |

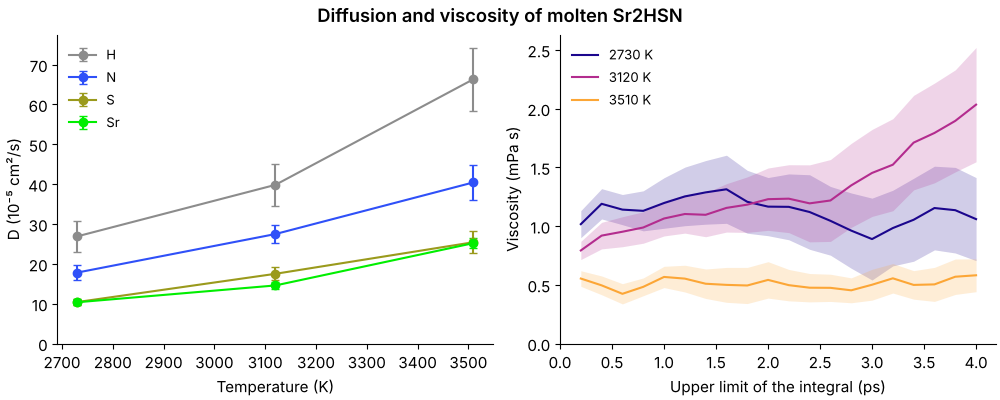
Each element's diffusion coefficient in molten Sr2HSN against temperature (left), and the Green–Kubo integral of its shear stress with its standard error (right). Its noise grows with the limit, so a viscosity is read from the first stretch that rises by under 15%, if there is one, and leaves out any later drift.

Noise grows with the limit, so the value taken is the mean over the first stretch, from 0.6, 1, 1.4 or 2 ps to twice that, in which the integral rises by under 15%. Half that stretch's change is added to its error in quadrature. Failing such a stretch the last is used, and gives only a lower limit if the rise is larger than the error. At 2730 K it is 1.18 ± 0.20 mPa s, from 0.6 to 1.2 ps. At 3120 K it is over 1.51 ± 0.55 mPa s, from 2 to 4 ps. At 3510 K it is 0.53 ± 0.13 mPa s, from 1 to 2 ps.
